# Powder patterns and thermal motion: MnSn4HN3, polymorph F1

DFT here is VASP in r²SCAN+rVV10.

The nominal charges in MnSn4HN3 are Mn +2, Sn +2, H -1 and N -3.

The phonons here are calculated in the learned interatomic potential that was used for the structure search.

A powder pattern is how a laboratory would recognise the phase. The lines' places follow from the cell by Bragg's law, λ = 2d sin θ, and their strengths from the structure factor F = Σ f·exp(−2π² g·U·g)·exp(2πi g·r), summed over the atoms. Here g is the reciprocal vector of length 1/d, r an atom's place, U its tensor of mean square displacements, and f its scattering strength. For X-rays f starts at the atomic number and falls with sin θ/λ, and for neutrons it's a fixed length, which doesn't grow with the atomic number. Both come from standard tables for neutral, natural atoms. The wavelength is set to λ = 1.5406 Å (copper Kα₁) throughout.

Polymorph F1's values are those of ordering F1-1 (Pm, 9 atoms) alone. It stands for 100% of the weight at 300 K, which is its own and that of any other orderings that weren't calculated and are assigned to it. It is periodic, so disorder among the sites isn't included.

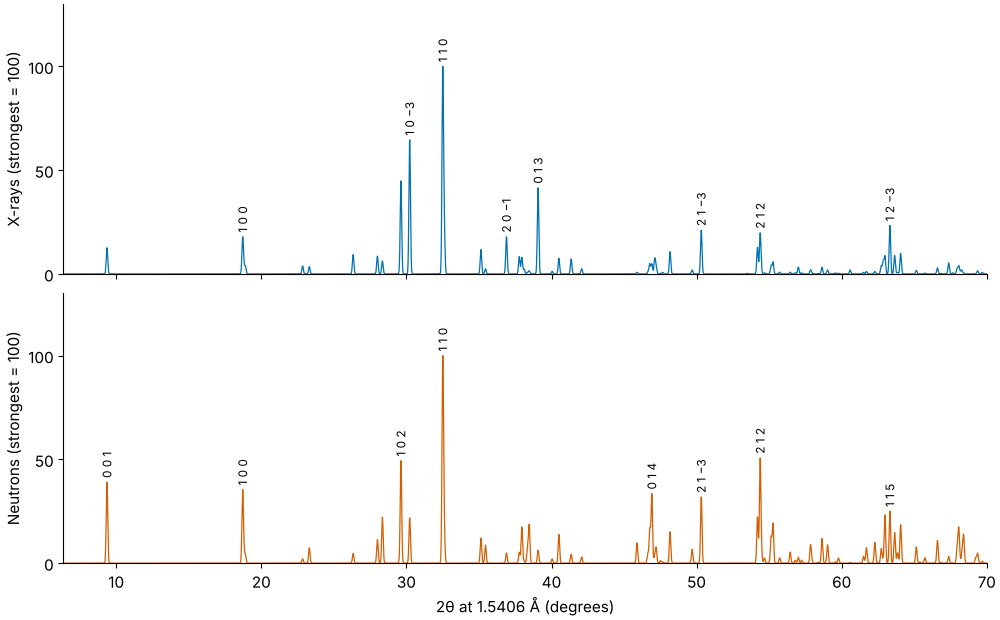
The calculated powder pattern of F1, for X-rays (top) and neutrons (bottom). Lines are given a full width of 0.12°, and some strong peaks are labelled, in the conventional cell of F1, by the reflection that adds the most at their top.

## Polymorph F1

DFT's static cell, in Pm, has a = 4.857, b = 3.378 and c = 9.680 Å, with α = 90.0°, β = 103.9° and γ = 90.0°. The thermal strain comes from the learned potential's phonons in twelve strained cells. To first order it is the elastic compliance times Σ E·γ/V, where E is a mode's energy with its zero-point part, γ its Grüneisen tensor and V the volume. At 300 K that gives 0.26%, 0.13% and 0.21% along a, b and c. The cell then has a = 4.870, b = 3.382 and c = 9.701 Å, with α = 90.0°, β = 103.4° and γ = 90.0°, which is 0.8% larger in volume. The fractional coordinates are left as DFT's.

### Thermal motion

An atom of mass m has U = Σ E·e·e*/(m·ω²), averaged over the mesh's wave vectors and summed over the branches, where E is a mode's energy with its zero-point part and e the atom's part of its eigenvector. These come from the learned potential's harmonic phonons, on a mesh of 20×14×6. A finite mesh misses a little of the longest waves' motion. At 300 K the distinct sites have the following, in Å², with B = 8π²U for the mean.

| Element and Wyckoff letter | x | y | z | Least U | Middle | Greatest | Mean U | B |
| --- | --- | --- | --- | --- | --- | --- | --- | --- |
| H a | 0.9803 | 0.0000 | 0.2075 | 0.0137 | 0.0280 | 0.0337 | 0.0251 | 1.98 |
| N a | 0.6726 | 0.0000 | 0.7703 | 0.0082 | 0.0084 | 0.0092 | 0.0086 | 0.68 |
| N a | 0.8220 | 0.0000 | 0.1151 | 0.0078 | 0.0091 | 0.0096 | 0.0089 | 0.70 |
| N b | 0.2637 | 0.5000 | 0.9527 | 0.0077 | 0.0082 | 0.0101 | 0.0087 | 0.69 |
| Mn a | 0.0143 | 0.0000 | 0.9437 | 0.0075 | 0.0082 | 0.0101 | 0.0086 | 0.68 |
| Sn b | 0.5718 | 0.5000 | 0.1458 | 0.0061 | 0.0074 | 0.0107 | 0.0081 | 0.64 |
| Sn b | 0.3917 | 0.5000 | 0.7563 | 0.0067 | 0.0080 | 0.0084 | 0.0077 | 0.61 |
| Sn a | 0.8522 | 0.0000 | 0.5809 | 0.0099 | 0.0112 | 0.0154 | 0.0122 | 0.96 |
| Sn b | 0.3587 | 0.5000 | 0.4046 | 0.0087 | 0.0161 | 0.0164 | 0.0137 | 1.08 |

| T (K) | Mean U of H | Mean U of N | Mean U of Mn | Mean U of Sn |
| --- | --- | --- | --- | --- |
| 0 | 0.0169 | 0.0032 | 0.0020 | 0.0016 |
| 100 | 0.0186 | 0.0044 | 0.0034 | 0.0038 |
| 200 | 0.0216 | 0.0064 | 0.0059 | 0.0070 |
| 300 | 0.0251 | 0.0087 | 0.0086 | 0.0104 |
| 400 | 0.0292 | 0.0111 | 0.0113 | 0.0138 |
| 600 | 0.0383 | 0.0162 | 0.0168 | 0.0207 |
| 900 | 0.0531 | 0.0238 | 0.0252 | 0.0309 |

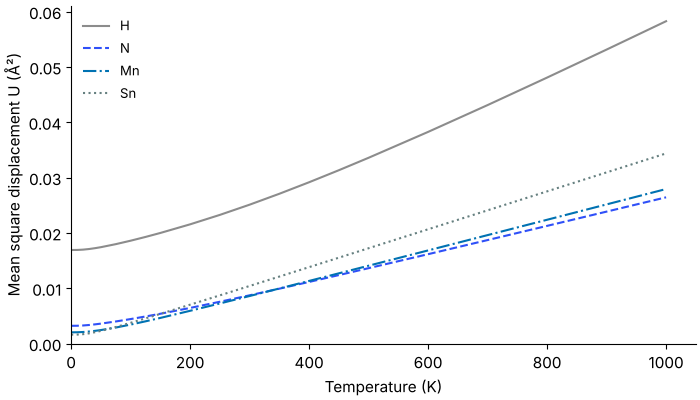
The harmonic mean square displacement along one direction in F1, averaged over directions and over each element's atoms. What remains at 0 K is zero-point motion.

### The strongest X-ray line, worked through

For 1 1 0, d = 2.7527 Å, so 2θ = 32.50° and sin θ/λ = 0.1816 per Å. Each element's sum is over its atoms in the calculated cell of 9, and holds their phases and thermal factors.

| Element | f (electrons) | Sum, real part | Imaginary part |
| --- | --- | --- | --- |
| H | 0.62 | 0.928 | −0.115 |
| N | 4.86 | 0.054 | −2.720 |
| Mn | 19.64 | 0.975 | 0.088 |
| Sn | 41.39 | 2.828 | −1.707 |

Adding f times each sum gives |F| = 159.8 electrons. The line's strength is |F|² times the number of equivalent reflections, 4, times the Lorentz and polarisation factor (1 + cos²2θ)/(sin²θ·cos θ) = 22.8. Neutrons have the same form without the factor 1 + cos²2θ.

### Lines

From 2θ = 3.1° to 70°, 84 distinct reflections reach 1% of the strongest for X-rays or for neutrons. Reflections that overlap are listed apart.

| h k l | d (Å) | 2θ (°) | Equivalents | X-ray F (electrons) | X-ray strength (strongest = 100) | Neutron F (fm) | Neutron strength (strongest = 100) |
| --- | --- | --- | --- | --- | --- | --- | --- |
| 0 0 1 | 9.4378 | 9.36 | 2 | 24.0 | 14.7 | 10.8 | 46.8 |
| 1 0 0 | 4.7376 | 18.71 | 2 | 55.8 | 19.5 | 19.9 | 40.4 |
| 0 0 2 | 4.7189 | 18.79 | 2 | 23.8 | 3.5 | 7.5 | 5.6 |
| 1 0 −1 | 4.6912 | 18.90 | 2 | 26.4 | 4.3 | 6.9 | 4.7 |
| 1 0 1 | 3.8889 | 22.85 | 2 | 33.1 | 4.5 | 6.0 | 2.5 |
| 1 0 −2 | 3.8131 | 23.31 | 2 | 32.1 | 4.1 | 11.5 | 8.9 |
| 0 1 0 | 3.3821 | 26.33 | 2 | 59.3 | 10.8 | 10.3 | 5.6 |
| 0 1 1 | 3.1839 | 28.00 | 4 | 43.0 | 10.0 | 12.1 | 13.6 |
| 0 0 3 | 3.1459 | 28.35 | 2 | 52.5 | 7.2 | 24.1 | 26.5 |
| 1 0 2 | 3.0131 | 29.62 | 2 | 147.6 | 52.1 | 37.5 | 59.2 |
| 1 0 −3 | 2.9544 | 30.23 | 2 | 181.1 | 75.0 | 25.4 | 26.2 |
| 1 1 0 | 2.7527 | 32.50 | 4 | 159.8 | 100.0 | 37.6 | 100.0 |
| 0 1 2 | 2.7490 | 32.55 | 4 | 69.9 | 19.1 | 18.9 | 25.1 |
| 1 1 −1 | 2.7435 | 32.61 | 4 | 72.2 | 20.3 | 13.6 | 13.0 |
| 1 1 1 | 2.5520 | 35.14 | 4 | 64.4 | 13.7 | 15.4 | 14.5 |
| 1 1 −2 | 2.5302 | 35.45 | 4 | 30.1 | 2.9 | 13.2 | 10.4 |
| 2 0 −1 | 2.4343 | 36.90 | 2 | 118.4 | 20.8 | 14.5 | 5.9 |
| 1 0 3 | 2.3795 | 37.78 | 2 | 83.0 | 9.7 | 15.3 | 6.2 |
| 2 0 0 | 2.3688 | 37.95 | 2 | 81.6 | 9.3 | 28.1 | 20.9 |
| 0 0 4 | 2.3595 | 38.11 | 2 | 43.6 | 2.6 | 7.3 | 1.4 |
| 2 0 −2 | 2.3456 | 38.34 | 2 | 22.9 | 0.7 | 17.8 | 8.2 |
| 1 0 −4 | 2.3388 | 38.46 | 2 | 35.9 | 1.7 | 29.0 | 21.8 |
| 0 1 3 | 2.3035 | 39.07 | 4 | 135.8 | 48.2 | 12.2 | 7.5 |
| 1 1 2 | 2.2498 | 40.04 | 4 | 24.1 | 1.4 | 7.2 | 2.5 |
| 1 1 −3 | 2.2250 | 40.51 | 4 | 60.1 | 8.7 | 18.7 | 16.5 |
| 2 0 1 | 2.1815 | 41.35 | 2 | 85.0 | 8.3 | 15.0 | 5.1 |
| 2 0 −3 | 2.1457 | 42.08 | 2 | 51.5 | 2.9 | 12.7 | 3.5 |
| 2 1 −1 | 1.9757 | 45.89 | 4 | 22.7 | 0.9 | 17.6 | 11.7 |
| 1 1 3 | 1.9461 | 46.63 | 4 | 10.7 | 0.2 | 11.0 | 4.5 |
| 2 0 2 | 1.9444 | 46.68 | 2 | 37.4 | 1.2 | 8.0 | 1.2 |
| 1 0 4 | 1.9406 | 46.78 | 2 | 74.5 | 4.8 | 25.2 | 11.6 |
| 2 1 0 | 1.9402 | 46.78 | 4 | 19.6 | 0.7 | 14.3 | 7.5 |
| 0 1 4 | 1.9351 | 46.91 | 4 | 56.8 | 5.6 | 32.9 | 39.6 |
| 2 1 −2 | 1.9274 | 47.11 | 4 | 69.6 | 8.3 | 10.7 | 4.1 |
| 1 1 −4 | 1.9237 | 47.21 | 4 | 49.0 | 4.1 | 15.4 | 8.6 |
| 1 0 −5 | 1.9121 | 47.51 | 2 | 17.6 | 0.3 | 9.0 | 1.5 |
| 0 0 5 | 1.8876 | 48.17 | 2 | 123.4 | 12.4 | 32.2 | 18.1 |
| 2 1 1 | 1.8332 | 49.69 | 4 | 37.6 | 2.1 | 15.5 | 8.0 |
| 2 1 −3 | 1.8118 | 50.32 | 4 | 128.6 | 24.5 | 34.3 | 38.2 |
| 0 2 0 | 1.6911 | 54.20 | 2 | 154.4 | 14.9 | 43.1 | 26.6 |
| 2 1 2 | 1.6857 | 54.38 | 4 | 135.5 | 22.8 | 45.7 | 59.7 |
| 1 1 4 | 1.6832 | 54.47 | 4 | 27.4 | 0.9 | 12.8 | 4.6 |
| 2 0 −5 | 1.6773 | 54.68 | 2 | 31.7 | 0.6 | 14.5 | 3.0 |
| 0 2 1 | 1.6646 | 55.13 | 4 | 16.2 | 0.3 | 10.3 | 3.0 |
| 1 1 −5 | 1.6645 | 55.13 | 4 | 59.8 | 4.3 | 20.6 | 11.8 |
| 2 1 −4 | 1.6608 | 55.27 | 4 | 74.7 | 6.7 | 28.5 | 22.6 |
| 0 1 5 | 1.6482 | 55.72 | 4 | 29.1 | 1.0 | 10.6 | 3.1 |
| 1 0 5 | 1.6288 | 56.45 | 2 | 42.1 | 1.0 | 21.7 | 6.4 |
| 3 0 −1 | 1.6197 | 56.80 | 2 | 33.7 | 0.6 | 11.0 | 1.6 |
| 3 0 −2 | 1.6141 | 57.01 | 2 | 82.9 | 3.8 | 16.0 | 3.4 |
| 1 0 −6 | 1.6082 | 57.24 | 2 | 34.0 | 0.6 | 11.4 | 1.7 |
| 1 2 0 | 1.5926 | 57.85 | 4 | 41.0 | 1.8 | 18.5 | 8.9 |
| 0 2 2 | 1.5919 | 57.88 | 4 | 17.9 | 0.3 | 7.6 | 1.5 |
| 1 2 −1 | 1.5909 | 57.92 | 4 | 19.9 | 0.4 | 6.9 | 1.2 |
| 0 0 6 | 1.5730 | 58.64 | 2 | 85.2 | 3.8 | 33.5 | 14.2 |
| 3 0 −3 | 1.5637 | 59.02 | 2 | 64.8 | 2.2 | 29.1 | 10.6 |
| 1 2 −2 | 1.5459 | 59.77 | 4 | 20.7 | 0.4 | 11.0 | 3.0 |
| 2 1 3 | 1.5272 | 60.58 | 4 | 47.9 | 2.2 | 4.1 | 0.4 |
| 2 0 4 | 1.5066 | 61.50 | 2 | 43.2 | 0.9 | 18.0 | 3.8 |
| 2 1 −5 | 1.5026 | 61.68 | 4 | 9.9 | 0.1 | 7.5 | 1.3 |
| 3 0 1 | 1.5020 | 61.71 | 2 | 53.3 | 1.3 | 25.7 | 7.7 |
| 0 2 3 | 1.4895 | 62.28 | 4 | 38.9 | 1.4 | 22.7 | 11.9 |
| 3 0 −4 | 1.4800 | 62.73 | 2 | 99.2 | 4.4 | 26.9 | 8.3 |
| 2 0 −6 | 1.4772 | 62.86 | 2 | 123.7 | 6.9 | 12.7 | 1.8 |
| 1 2 2 | 1.4747 | 62.98 | 4 | 104.7 | 9.8 | 34.9 | 27.7 |
| 1 2 −3 | 1.4676 | 63.32 | 4 | 130.1 | 14.9 | 24.2 | 13.3 |
| 1 1 5 | 1.4675 | 63.32 | 4 | 118.0 | 12.3 | 27.3 | 16.9 |
| 3 1 −1 | 1.4608 | 63.65 | 4 | 109.2 | 10.4 | 28.0 | 17.6 |
| 3 1 −2 | 1.4567 | 63.85 | 4 | 31.1 | 0.8 | 16.3 | 6.0 |
| 1 1 −6 | 1.4523 | 64.06 | 4 | 115.4 | 11.4 | 31.6 | 22.2 |
| 3 1 0 | 1.4309 | 65.14 | 4 | 48.5 | 1.9 | 20.8 | 9.4 |
| 3 1 −3 | 1.4194 | 65.74 | 4 | 24.8 | 0.5 | 12.0 | 3.1 |
| 3 0 2 | 1.4031 | 66.60 | 2 | 92.4 | 3.4 | 35.3 | 13.1 |
| 2 2 −1 | 1.3888 | 67.37 | 4 | 89.5 | 6.2 | 13.6 | 3.8 |
| 1 2 3 | 1.3784 | 67.95 | 4 | 61.5 | 2.9 | 14.6 | 4.4 |
| 3 0 −5 | 1.3781 | 67.97 | 2 | 20.5 | 0.2 | 21.9 | 4.9 |
| 2 2 0 | 1.3763 | 68.07 | 4 | 59.4 | 2.7 | 25.8 | 13.6 |
| 2 1 4 | 1.3762 | 68.07 | 4 | 47.8 | 1.7 | 17.5 | 6.3 |
| 3 1 1 | 1.3727 | 68.27 | 4 | 51.3 | 2.0 | 11.1 | 2.5 |
| 2 2 −2 | 1.3717 | 68.33 | 4 | 17.2 | 0.2 | 16.9 | 5.8 |
| 1 2 −4 | 1.3704 | 68.40 | 4 | 23.8 | 0.4 | 26.8 | 14.5 |
| 3 1 −4 | 1.3559 | 69.24 | 4 | 13.5 | 0.1 | 12.7 | 3.2 |
| 2 1 −6 | 1.3537 | 69.37 | 4 | 49.2 | 1.8 | 16.9 | 5.7 |
| 0 0 7 | 1.3483 | 69.69 | 2 | 48.8 | 0.9 | 10.9 | 1.2 |

## Limits

As a test, six supercells were drawn from the harmonic phonons' own distribution of displacements, with zero-point motion. This is the rms force that the harmonic constants miss in them, as a share of the whole, at the first of 100, 300 and 600 K where it passes 40%. The test's supercell is smaller than the phonons', and has harmonic constants of its own. A large share need not shift an element's mean frequency much.

| T (K) | All atoms of F1 | H | N | Mn | Sn |
| --- | --- | --- | --- | --- | --- |
| 100 | 40% | 44% | 40% | 22% | 20% |
| 600 | 40% | 48% | 41% | 33% | 31% |

Texture, absorption, anomalous scattering and diffuse scattering are left out. Each ordering is periodic, so lines that come only from its order would be weaker, broader or absent in a disordered sample. The neutron pattern is the nuclei's alone, with no magnetic lines. In F1 40% of the rms force at 600 K isn't harmonic, so its values at that temperature and above are rough. For H in F1 44% of the rms force isn't harmonic at 100 K, so that element's motion is rough from there. No separate long-range electric term is added to the phonons, so the splitting of longitudinal from transverse optical modes is missing at Γ and rough near it. Ordinary hydrogen gives neutrons a large incoherent background, and the deuteride's strengths would differ. Fluorescence from Mn would raise the background at this wavelength (copper Kα₁).
